# Growing a film: the amorphous limit and substrates: RbCu2BO3, polymorph S3

The nominal charges in RbCu2BO3 are Rb +1, Cu +1, B +3 and O -2.

Five copies of S1, of 112 atoms each, were melted in the learned potential at 2500 K, which is superheated and no melting point, and held there for 8 ps. Each liquid was relaxed as it stood, and also cooled from 1875 to 500 K at 43 K/ps and then relaxed.

To melt it, the crystal was expanded and heated in steps. The slowest element's mean square displacement in each step, as the median of the five, and then in each held liquid over its second half:
```
1200 K  0.35 Å²
1600 K  1.43 Å²
2000 K  3.90 Å²
2500 K  10.63 Å²
in the liquids: 20.6 15.4 24.0 18.9 26.2 Å²
```

Energies in meV/atom at 0 K. Strongest Bragg peak (S1 has 1.00; above 0.5 not counted as a glass). Share of the nominal anions bonded to another one.
```
melt  quench   E - E(S1)  V/V(S1)  Bragg peak  paired anions
   1  at once     +149.5     1.04        0.19           0.00
   2  at once     +142.9     0.98        0.19           0.00
   3  at once     +173.4     1.07        0.15           0.00
   4  at once     +117.2     1.08        0.20           0.00
   5  at once     +122.0     1.04        0.15           0.00
   1  cooled       +92.0     1.08        0.18           0.00
   2  cooled       +81.3     1.03        0.17           0.00
   3  cooled       +84.8     1.07        0.20           0.00
   4  cooled       +82.5     1.01        0.23           0.00
   5  cooled       +60.8     1.00        0.23           0.00
at once: 5 glasses, lowest +117.2, mean +141.0, standard deviation 22.7
cooled: 5 glasses, lowest +60.8, mean +80.3, standard deviation 11.7
```

The samples are small and were cooled in picoseconds, so a real amorphous film would lie lower, and the limit is an upper bound. The standard deviation is between melts, and leaves out the error of the potential. Only lattices were compared, with nothing calculated of the interface or of reactions at it. Matches in large cells often arise by chance.

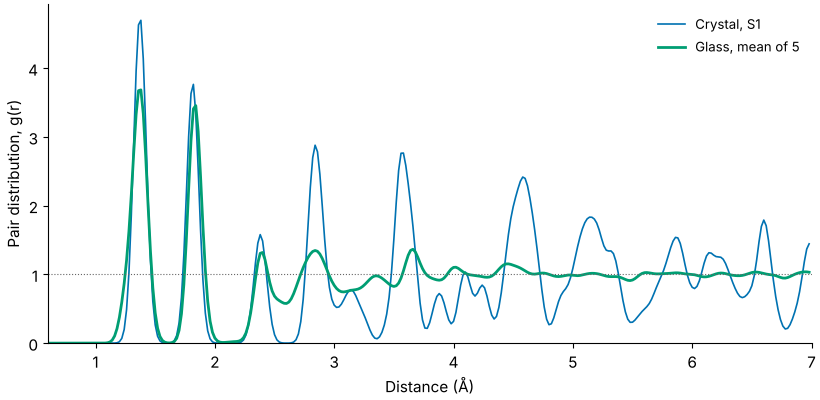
The pair distribution of all atoms in S1 and in the cooled glasses, broadened by 0.05 Å.

Each close polymorph's matches follow. Planes are indexed in the conventional cell on the first line, and a positive strain stretches the film.

```
S3: C222_1, a b c 7.971 11.324 9.943, angles 90.0 90.0 90.0, from DFT
substrate  face        film plane  cells, film:substrate  area (Å²)  film's strains (%)
GaAs       (1 1 0)     (0 0 1)                       1:2       45.1  +0.24 -0.23
Ge         (1 1 0)     (0 0 1)                       1:2       45.2  +0.32 -0.14
KTaO3      (1 1 0)     (0 0 1)                       1:2       44.8  -0.09 -0.55
SrTiO3     (1 1 0)     (0 0 1)                       1:2       43.0  -2.22 -2.67
CdTe       (1 1 0)     (0 0 1)                       2:3       90.3  +0.24 -0.23
MgAl2O4    (1 1 0)     (0 0 1)                       2:2       92.0  +1.17 +0.71
substrates that match: 9 of 29, the first 6 shown
```

```
S2: Pbam, a b c 9.915 11.477 4.122, angles 90.0 90.0 90.0, from DFT
substrate  face        film plane  cells, film:substrate  area (Å²)  film's strains (%)
InP        (1 1 0)     (1 0 0)                       1:2       49.0  +2.58 +0.99
Ge         (1 1 0)     (1 0 0)                       1:2       45.2  -1.47 -3.00
MgO        (1 1 0)     (1 1 0)                       1:5       62.0  +1.58 -2.40
Pt         (1 1 1)     (0 1 0)                      2:12       80.2  +1.10 -2.94
KTaO3      (1 1 1)     (0 0 1)                       1:4      109.9  -1.62 -1.87
MgAl2O4    (1 1 0)     (1 0 0)                       2:2       92.0  -0.63 -2.17
substrates that match: 9 of 29, the first 6 shown
```

```
S1: Cmce, a b c 8.431 9.986 11.434, angles 90.0 90.0 90.0, from DFT
substrate  face        film plane  cells, film:substrate  area (Å²)  film's strains (%)
ZnO        (0 0 0 1)   (1 1 0)                       1:8       72.3  -1.12 -2.11
CaF2       (1 1 1)     (1 1 0)                       1:6       76.1  +1.45 +0.42
Si         (1 1 1)     (1 1 0)                       1:6       76.7  +1.86 +0.83
GaP        (1 1 1)     (1 1 0)                       1:6       76.9  +1.94 +0.91
Cu         (1 1 1)     (1 1 0)                      1:14       76.9  +1.94 +0.91
MgO        (0 0 1)     (0 2 1)                      1:12      105.2  +0.67 -0.69
substrates that match: 8 of 29, the first 6 shown
```

```
S6: P-62m, a b c 9.989 9.989 3.985, angles 90.0 90.0 120.0, from DFT
substrate  face        film plane  cells, film:substrate  area (Å²)  film's strains (%)
Ge         (1 1 0)     (1 1 0)                       1:3       67.8  +0.33 -1.96
GaAs       (1 1 0)     (1 1 0)                       1:3       67.7  +0.24 -2.04
KTaO3      (1 1 0)     (1 1 0)                       1:3       67.3  -0.08 -2.35
Pt         (1 1 1)     (0 0 1)                      1:13       86.9  +0.28 +0.28
LiF        (0 0 1)     (1 0 0)                      2:10       79.1  -0.20 -0.46
Au         (1 1 1)     (0 0 1)                      1:12       87.5  +0.62 +0.62
substrates that match: 18 of 29, the first 6 shown
```

```
S4: Imma, a b c 5.840 8.497 9.757, angles 90.0 90.0 90.0, from DFT
substrate  face        film plane  cells, film:substrate  area (Å²)  film's strains (%)
TiO2       (1 1 0)     (0 1 1)                       1:2       38.3  +1.08 +0.18
InP        (1 1 0)     (0 0 1)                       1:2       49.0  +0.81 -2.02
Al2O3      (0 1 -1 2)  (1 1 0)                       1:2       48.6  -0.73 -2.65
MgO        (1 1 0)     (0 0 1)                       1:4       49.6  +1.39 -1.45
MgAl2O4    (1 1 1)     (0 1 0)                       1:2       56.3  +1.22 -2.35
LiF        (0 0 1)     (1 0 1)                      2:12       94.9  -0.71 -1.08
substrates that match: 12 of 29, the first 6 shown
```

```
S7: P6_3/mcm, a b c 10.046 10.046 8.114, angles 90.0 90.0 120.0, from DFT
substrate  face        film plane  cells, film:substrate  area (Å²)  film's strains (%)
Au         (1 1 1)     (0 0 1)                      1:12       87.5  +0.04 +0.04
Cu         (1 1 1)     (0 0 1)                      1:16       87.8  +0.25 +0.25
Pt         (1 1 1)     (0 0 1)                      1:13       86.9  -0.30 -0.30
CaF2       (1 1 1)     (0 0 1)                       1:7       88.8  +0.80 +0.80
Si         (1 1 1)     (0 0 1)                       1:7       89.5  +1.20 +1.20
GaP        (1 1 1)     (0 0 1)                       1:7       89.7  +1.29 +1.29
substrates that match: 10 of 29, the first 6 shown
```

```
S5: Pmma, a b c 5.835 4.244 9.756, angles 90.0 90.0 90.0, from DFT
substrate  face        film plane  cells, film:substrate  area (Å²)  film's strains (%)
MgO        (1 1 0)     (0 0 1)                       1:2       24.8  +1.47 -1.35
InP        (1 1 0)     (0 0 1)                       1:1       24.5  +0.89 -1.92
MgAl2O4    (1 1 1)     (0 1 0)                       1:2       56.3  +1.24 -2.27
BaF2       (1 1 1)     (1 0 2)                       1:4       65.8  +2.74 -0.71
Cu         (1 1 1)     (1 0 2)                      1:12       65.9  +2.76 -0.68
Pt         (1 1 1)     (1 0 0)                      2:12       80.2  -1.36 -1.81
substrates that match: 11 of 29, the first 6 shown
```

```
S8: P1, a b c 4.205 11.407 20.032, angles 90.1 90.0 90.0, from DFT
substrate  face        film plane  cells, film:substrate  area (Å²)  film's strains (%)
LiF        (0 0 1)     (0 0 1)                      2:12       94.9  +0.32 -1.38
InP        (1 1 0)     (0 1 1)                       1:4       98.0  +2.08 -1.01
MgO        (1 1 0)     (0 1 1)                       1:8       99.2  +2.67 -0.44
substrates that match: 3 of 29
```

Those substrates' conventional cells, in Å, as relaxed in r²SCAN+rVV10:
```
GaAs     F-43m     5.649 5.649 5.649
Ge       Fd-3m     5.654 5.654 5.654
KTaO3    Pm-3m     3.982 3.982 3.982
SrTiO3   Pm-3m     3.897 3.897 3.897
CdTe     F-43m     6.523 6.523 6.523
MgAl2O4  Fd-3m     8.064 8.064 8.064
InP      F-43m     5.887 5.887 5.887
MgO      Fm-3m     4.187 4.187 4.187
Pt       Fm-3m     3.929 3.929 3.929
ZnO      P6_3mc    3.231 3.231 5.201
CaF2     Fm-3m     5.413 5.413 5.413
Si       Fd-3m     5.434 5.434 5.434
GaP      F-43m     5.439 5.439 5.439
Cu       Fm-3m     3.561 3.561 3.561
LiF      Fm-3m     3.977 3.977 3.977
Au       Fm-3m     4.103 4.103 4.103
TiO2     P4_2/mnm  4.583 4.583 2.951
Al2O3    R-3c      4.750 4.750 12.962
BaF2     Fm-3m     6.166 6.166 6.166
```
